# Phonon polaritons: ZnCr2CuI2Br8, polymorph F2

The nominal charges in ZnCr2CuI2Br8 are Zn +2, Cr +3, Cu +2, I -1 and Br -1.

## Ordering F2-53 (P1)

It stands for 52% of the polymorph at 300 K. Its modes are its own, so what follows isn't averaged with other orderings.

The modes are from r²SCAN+rVV10 with a Hubbard U of 3.71 eV on Cr and 4.24 eV on Cu, and the response to a field from HSE06, in our DFT code. The log of the vibrations tells of the spins and the U.

Light and a polar vibration of the same frequency mix into a phonon polariton. Its wave vector is k = 2πν√ε(ν), where ε(ν) is ε∞ plus each mode's S/(ν₀² − ν²). The strengths S follow from the Born charges and the modes, and are printed in the log of the infrared spectrum.

With ε∞ of 4.256, 4.568 and 5.225 along x, y and z, and without damping, these give the following. A dash marks a negative permittivity, at which no wave travels. Only the diagonal is used, which is approximate in a crystal of this low symmetry.

| cm⁻¹ | ε xx | ε yy | ε zz | k/2π along x, y, z's fields (cm⁻¹) |
| --- | --- | --- | --- | --- |
| 5.4 | 5.25 | 7.17 | 6.86 | 12 14 14 |
| 10.4 | 5.25 | 7.20 | 6.87 | 24 28 27 |
| 15.4 | 5.26 | 7.25 | 6.88 | 35 41 40 |
| 20.4 | 5.28 | 7.33 | 6.90 | 47 55 54 |
| 25.4 | 5.31 | 7.47 | 6.92 | 59 69 67 |
| 30.4 | 5.36 | 7.79 | 6.97 | 70 85 80 |
| 35.4 | 6.07 | 8.81 | 7.08 | 87 105 94 |
| 40.4 | 5.49 | 8.48 | 7.02 | 95 118 107 |
| 45.4 | 5.43 | 5.94 | 7.01 | 106 111 120 |
| 50.4 | -18.64 | -104.37 | -4.78 | – – – |
| 55.4 | 8.11 | 8.12 | 7.92 | 158 158 156 |
| 60.4 | 6.77 | 13.97 | 8.62 | 157 226 177 |
| 65.4 | 5.44 | 9.68 | 7.25 | 153 204 176 |
| 70.4 | 4.35 | 3.00 | 2.79 | 147 122 118 |
| 75.4 | 21.18 | 9.05 | 22.92 | 347 227 361 |
| 80.4 | 4.24 | -1.34 | 6.71 | 166 – 208 |
| 85.4 | 4.95 | 4.78 | 7.03 | 190 187 226 |
| 90.4 | 9.66 | 7.47 | 8.29 | 281 247 260 |
| 95.4 | 5.73 | 9.53 | 10.92 | 228 295 315 |
| 100.4 | 4.84 | 5.70 | 7.69 | 221 240 278 |
| 105.4 | 4.86 | 5.88 | 6.83 | 232 256 275 |
| 110.4 | 11.10 | 16.59 | 9.00 | 368 450 331 |
| 115.4 | 5.68 | 8.52 | 10.88 | 275 337 381 |
| 120.4 | 3.60 | 4.95 | 5.90 | 228 268 293 |
| 125.4 | 4.39 | 5.85 | 7.02 | 263 303 332 |
| 130.4 | 4.68 | 6.83 | 7.62 | 282 341 360 |
| 135.4 | 4.86 | 6.56 | 8.03 | 299 347 384 |
| 140.4 | 4.87 | 6.52 | 6.97 | 310 359 371 |
| 145.4 | 3.05 | 1.45 | 7.49 | 254 175 398 |
| 150.4 | 4.81 | 6.85 | 9.96 | 330 394 475 |
| 155.4 | 4.94 | 6.79 | 8.51 | 345 405 453 |
| 160.4 | 4.93 | 6.57 | 8.81 | 356 411 476 |
| 165.4 | 5.21 | 7.88 | 12.69 | 377 464 589 |
| 170.4 | 14.39 | 12.01 | 2309.46 | 646 591 8189 |
| 175.4 | 5.18 | 4.64 | -13.45 | 399 378 – |
| 180.4 | 5.59 | 6.88 | 1.90 | 426 473 248 |
| 185.4 | 5.47 | 6.71 | 3.92 | 434 480 367 |
| 190.4 | 5.76 | 7.90 | 5.18 | 457 535 433 |
| 195.4 | 6.02 | 8.70 | 6.07 | 480 576 481 |
| 200.4 | 6.40 | 9.73 | 6.99 | 507 625 530 |
| 205.4 | 7.09 | 11.48 | 8.43 | 547 696 596 |
| 210.4 | 29.62 | 34.66 | 60.30 | 1145 1239 1634 |
| 215.4 | 19.57 | 149.40 | 28.27 | 953 2633 1145 |
| 220.4 | 10.78 | 11.26 | 16.19 | 724 740 887 |
| 225.4 | 2025.10 | 19.63 | 1790.38 | 10143 999 9537 |
| 230.4 | -9.28 | -29.46 | -3.55 | – – – |
| 235.4 | 3.96 | 34.99 | 8.95 | 468 1392 704 |
| 240.4 | 1.80 | -32.43 | -95.74 | 323 – – |
| 245.4 | 3.10 | -3.90 | 2.89 | 432 – 417 |
| 250.4 | 3.55 | 3.86 | 4.09 | 472 492 507 |
| 255.4 | 4.45 | 3.35 | 6.12 | 539 467 632 |
| 260.4 | 5.97 | -22.05 | 3.40 | 636 – 480 |
| 265.4 | 4.55 | -1.09 | -3.51 | 566 – – |
| 270.4 | 9.91 | 6.63 | 13.76 | 851 696 1003 |
| 275.4 | 12.16 | 1.24 | -0.01 | 960 307 – |
| 280.4 | 7.34 | 0.53 | 1.12 | 760 205 296 |
| 285.4 | -2.76 | 1.26 | 1.99 | – 320 403 |
| 290.4 | 1.03 | 1.70 | 2.63 | 294 379 471 |
| 295.4 | 1.98 | 2.02 | 3.01 | 415 420 513 |
| 300.4 | 2.45 | 2.28 | 3.28 | 470 453 544 |
| 305.4 | 2.74 | 2.48 | 3.49 | 506 481 570 |
| 310.4 | 2.95 | 2.65 | 3.65 | 533 505 593 |
| 315.4 | 3.10 | 2.79 | 3.78 | 555 527 613 |
| 320.4 | 3.22 | 2.92 | 3.89 | 575 547 632 |
| 325.4 | 3.31 | 3.03 | 3.99 | 592 566 650 |
| 330.4 | 3.39 | 3.12 | 4.07 | 608 584 667 |
| 335.4 | 3.46 | 3.21 | 4.15 | 624 601 683 |
| 340.4 | 3.52 | 3.29 | 4.21 | 638 617 699 |
| 345.4 | 3.57 | 3.36 | 4.27 | 652 633 714 |
| 350.4 | 3.61 | 3.42 | 4.32 | 666 648 728 |
| 355.4 | 3.65 | 3.48 | 4.37 | 679 663 743 |
| 360.4 | 3.68 | 3.53 | 4.41 | 692 677 757 |

Where some of the whole tensor's principal values are negative and others positive the crystal is hyperbolic, and guides light on cones. These are the ranges over which the number of negative values stays the same, leaving out those narrower than 3 cm⁻¹:

| From (cm⁻¹) | To (cm⁻¹) | Signs |
| --- | --- | --- |
| 174 | 179 | one principal value negative |
| 229 | 233 | two negative |
| 236 | 240 | one principal value negative |
| 243 | 247 | one principal value negative |
| 272 | 275 | two negative |
| 277 | 282 | one principal value negative |
| 283 | 288 | one principal value negative |

A flat face binds a surface polariton near where ε rises through −1, and a small sphere resonates where it rises through −2. Taking each axis as if it were isotropic, and leaving out crossings that lie within 1 cm⁻¹ of a mode with strength along that axis:

| Axis | ε = −1 (cm⁻¹) | ε = −2 (cm⁻¹) |
| --- | --- | --- |
| x | 227, 232, 273, 287 | 227, 232, 286 |
| y | 217, 232, 248, 274 | 217, 232, 273 |
| z | 178, 227, 231, 266, 277 | 177, 227, 231, 266, 275 |

With a break of under 0.5 cm⁻¹ taken as none, the widest band in which ε is under −1 is 282.7–286.6 cm⁻¹ along x, 242.1–248.5 cm⁻¹ along y and 174.4–178.0 cm⁻¹ along z. Such a band can end within 1 cm⁻¹ of a mode, and so at a crossing that the table leaves out.

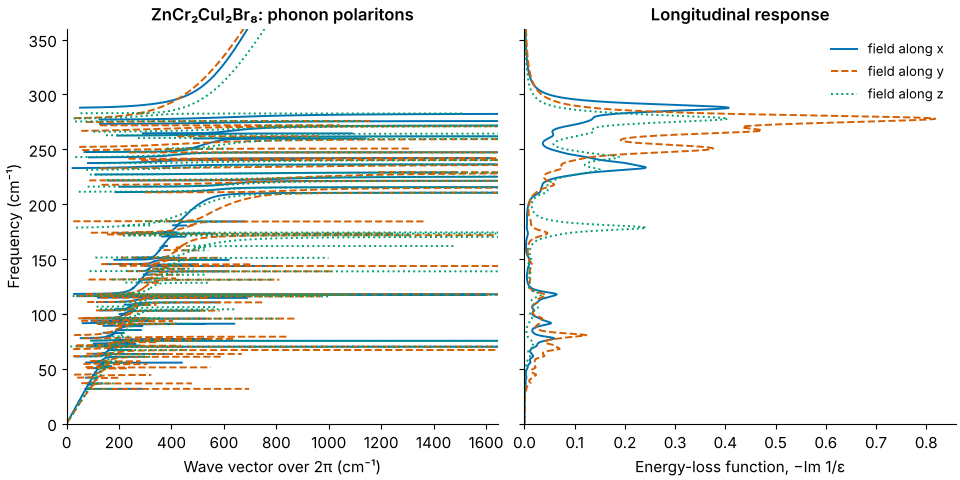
Left: the dispersion of light in ordering F2-53 (P1), without damping, for a field along each Cartesian axis. No wave travels where a curve is missing. Right: the energy-loss function with the assumed widths, which peaks at the longitudinal frequencies.

The widest ranges over which it is hyperbolic without a break, on a grid with steps of 0.06 cm⁻¹, are 236–250, 271–282 and 260–267 cm⁻¹.
